# Carrier masses and polarons: Al5Bi2Cl21, polymorph F1

The bands are VASP's, in r²SCAN, with a Hubbard U where the polymorph has one.

The nominal charges in Al5Bi2Cl21 are Al +3, Bi +3 and Cl -1.

## Carrier masses and polarons of Al5Bi2Cl21 (F1)

The values are those of one ordering, F1-1, which stands for 50% of the polymorph at 300 K. The other orderings are left out, and so is the scattering by disorder.

### The bands

The cell, in Å, is the one relaxed in r²SCAN+rVV10, with 56 atoms. Tensors below are in its Cartesian frame, directions in square brackets are the nearest short multiples of its vectors, within 8°, and k-points are fractions of its reciprocal vectors.

```
   10.1362    -0.0020    -0.0069
    2.6090    10.4466    -0.0014
    0.0890     0.5420    13.0622
```

The density was found in r²SCAN without spin–orbit coupling, in VASP, with plane waves to 500 eV on a 3×3×2 mesh. rVV10, which serves the forces, is left out. The density didn't settle in a first try, of 10 steps, which the time below includes.

VASP printed these iterations, with the energy, its change and the residuals:

```
       N       E                     dE             d eps       ncg     rms          rms(c)
DAV:   1     0.335802972846E+04    0.33580E+04   -0.17232E+05  5955   0.151E+03
DAV:   2     0.178997246509E+03   -0.31790E+04   -0.29193E+04  5520   0.369E+02
DAV:   3    -0.684510522493E+03   -0.86351E+03   -0.83770E+03  8445   0.218E+02
DAV:   4    -0.743144481764E+03   -0.58634E+02   -0.58223E+02  8325   0.696E+01
DAV:   5    -0.744211078476E+03   -0.10666E+01   -0.10640E+01  7365   0.795E+00
DAV:   6    -0.744284054088E+03   -0.72976E-01   -0.72905E-01  8250   0.264E+00    0.227E+01
DAV:   7    -0.647313967423E+03    0.96970E+02   -0.11495E+01  7320   0.142E+01    0.232E+01
DAV:   8    -0.647364129252E+03   -0.50162E-01   -0.21697E-01  7005   0.112E+00    0.232E+01
DAV:   9    -0.648654780444E+03   -0.12907E+01   -0.25252E-01  7965   0.153E+00    0.243E+01
DAV:  10    -0.642975786331E+03    0.56790E+01   -0.37142E+01  7740   0.194E+01    0.127E+01
DAV:  11    -0.642888279019E+03    0.87507E-01   -0.49929E+00  7830   0.791E+00    0.111E+01
DAV:  12    -0.643463492783E+03   -0.57521E+00   -0.14376E+00  6885   0.322E+00    0.712E+00
DAV:  13    -0.643486770217E+03   -0.23277E-01   -0.73225E-01  8160   0.258E+00    0.741E+00
DAV:  14    -0.643472835135E+03    0.13935E-01   -0.52857E-02  6240   0.478E-01    0.738E+00
DAV:  15    -0.643370214609E+03    0.10262E+00   -0.33325E-02  7485   0.389E-01    0.704E+00
DAV:  16    -0.643167846493E+03    0.20237E+00   -0.29907E-01  7350   0.125E+00    0.606E+00
DAV:  17    -0.643153653231E+03    0.14193E-01   -0.60167E-02  6585   0.461E-01    0.576E+00
DAV:  18    -0.643148033818E+03    0.56194E-02   -0.54963E-03  8040   0.253E-01    0.553E+00
DAV:  19    -0.643131738891E+03    0.16295E-01   -0.42527E-03  6495   0.135E-01    0.515E+00
DAV:  20    -0.643104007425E+03    0.27731E-01   -0.13994E-02  6975   0.237E-01    0.451E+00
DAV:  21    -0.643091429619E+03    0.12578E-01   -0.50667E-03  7155   0.161E-01    0.400E+00
DAV:  22    -0.643090177543E+03    0.12521E-02   -0.69906E-04  6405   0.547E-02    0.391E+00
DAV:  23    -0.643088527019E+03    0.16505E-02   -0.72191E-05  3510   0.325E-02    0.386E+00
DAV:  24    -0.643067179933E+03    0.21347E-01   -0.18499E-02  6240   0.251E-01    0.295E+00
DAV:  25    -0.643064978854E+03    0.22011E-02   -0.29340E-03  7935   0.143E-01    0.255E+00
DAV:  26    -0.643064395793E+03    0.58306E-03   -0.16380E-04  3720   0.351E-02    0.245E+00
DAV:  27    -0.643063087952E+03    0.13078E-02   -0.25589E-04  4185   0.518E-02    0.226E+00
DAV:  28    -0.643054419477E+03    0.86685E-02   -0.15982E-02  6825   0.237E-01    0.122E+00
DAV:  29    -0.643053634461E+03    0.78502E-03   -0.15682E-03  6975   0.816E-02    0.970E-01
DAV:  30    -0.643054237376E+03   -0.60291E-03   -0.18400E-04  3675   0.449E-02    0.105E+00
DAV:  31    -0.643053803329E+03    0.43405E-03   -0.62255E-05  3240   0.497E-02    0.929E-01
DAV:  32    -0.643053443139E+03    0.36019E-03   -0.12930E-04  3045   0.578E-02    0.885E-01
DAV:  33    -0.643052688715E+03    0.75442E-03   -0.13500E-03  7245   0.815E-02    0.648E-01
DAV:  34    -0.643052290223E+03    0.39849E-03   -0.29703E-04  4545   0.537E-02    0.464E-01
DAV:  35    -0.643052193142E+03    0.97080E-04   -0.10852E-04  3000   0.577E-02    0.417E-01
DAV:  36    -0.643052059454E+03    0.13369E-03   -0.15303E-04  3000   0.489E-02    0.353E-01
DAV:  37    -0.643051890189E+03    0.16926E-03   -0.10141E-03  6990   0.771E-02    0.189E-01
DAV:  38    -0.643051886778E+03    0.34113E-05   -0.44016E-05  3000   0.250E-02
   1 F= -.64305189E+03 E0= -.64305189E+03  d E =-.485197E-74
```

Transport needs the bands' slopes within a few kT of each edge, which a uniform mesh smooths over where a valley is narrow. So the levels were found on a 4×4×4 mesh. No band bends sharply enough near an edge to need a finer spacing there. The mesh has 36 distinct k-points. 37 valence and 11 conduction bands come within 1.2 eV of the edges, and BoltzTraP2 fitted each by a Fourier series that reaches 96 Å in real space. The density, the levels and the fit took 2111 s on 60 CPUs (Intel Xeon).

These are the levels in eV that VASP returned at those k-points, beginning with the nearest to either edge. V1 is the highest valence level and C1 the lowest conduction level.

| k | V3 | V2 | V1 | C1 | C2 | C3 |
| --- | --- | --- | --- | --- | --- | --- |
| (0.5, 0.5, 0.5) | 0.7264 | 0.7677 | 0.7915 | 4.9368 | 5.1531 | 5.1897 |
| (0, 0.25, −0.25) | 0.7354 | 0.8049 | 0.8825 | 5.0306 | 5.0641 | 5.1953 |
| (0, 0.5, 0.25) | 0.7428 | 0.8246 | 0.8792 | 5.0157 | 5.0497 | 5.2035 |
| (0, 0.5, 0) | 0.7272 | 0.8370 | 0.8754 | 5.0155 | 5.0524 | 5.1984 |
| (0.5, 0.5, 0.25) | 0.7138 | 0.7695 | 0.8084 | 4.9493 | 5.1453 | 5.1915 |
| (0, 0.25, 0.5) | 0.7474 | 0.8189 | 0.8712 | 5.0379 | 5.0505 | 5.2012 |
| (0.25, −0.25, −0.25) | 0.7544 | 0.7752 | 0.8186 | 4.9564 | 5.0984 | 5.1926 |
| (0.25, −0.25, 0.25) | 0.7194 | 0.7807 | 0.8651 | 4.9894 | 5.0710 | 5.1996 |
| (0, 0.5, 0.5) | 0.7528 | 0.8351 | 0.8648 | 5.0233 | 5.0386 | 5.2099 |
| (0.5, 0.25, 0.5) | 0.7328 | 0.7705 | 0.7910 | 4.9580 | 5.1097 | 5.1892 |
| (0, 0, 0.5) | 0.7452 | 0.8154 | 0.8628 | 5.0454 | 5.0718 | 5.1945 |
| (0.5, 0.25, 0.25) | 0.7283 | 0.7583 | 0.8032 | 4.9594 | 5.1146 | 5.1833 |
| (0, 0.25, 0) | 0.7329 | 0.8017 | 0.8608 | 5.0088 | 5.0732 | 5.1998 |
| (0.5, 0.5, 0) | 0.7221 | 0.7636 | 0.8293 | 4.9632 | 5.1346 | 5.1958 |
| (0.25, 0.5, 0.25) | 0.7351 | 0.7971 | 0.8576 | 4.9836 | 5.0910 | 5.2006 |
| (0.25, 0.5, 0.5) | 0.7523 | 0.8006 | 0.8283 | 4.9645 | 5.1098 | 5.2005 |
| (0.25, 0.5, −0.25) | 0.7456 | 0.8037 | 0.8281 | 4.9649 | 5.1199 | 5.1914 |
| (0.25, 0.5, 0) | 0.7282 | 0.8033 | 0.8550 | 4.9845 | 5.0974 | 5.1954 |
| (0, 0, 0.25) | 0.7450 | 0.7879 | 0.8505 | 5.0233 | 5.0845 | 5.1978 |
| (0.25, −0.25, 0) | 0.7227 | 0.7801 | 0.8450 | 4.9714 | 5.0890 | 5.1947 |
| (0.25, −0.25, 0.5) | 0.7419 | 0.7916 | 0.8337 | 4.9716 | 5.0821 | 5.1984 |
| (0, 0.25, 0.25) | 0.7549 | 0.8070 | 0.8496 | 5.0104 | 5.0649 | 5.2065 |
| (0, 0, 0) | 0.7136 | 0.7733 | 0.8454 | 5.0076 | 5.0922 | 5.1995 |
| (0.5, 0.25, −0.25) | 0.7234 | 0.7586 | 0.8178 | 4.9766 | 5.0994 | 5.1913 |
| (0.5, 0.25, 0) | 0.7297 | 0.7540 | 0.8225 | 4.9784 | 5.1030 | 5.1857 |
| (0.25, 0.25, 0.5) | 0.7398 | 0.7987 | 0.8348 | 5.0008 | 5.1022 | 5.1934 |
| (0.25, 0, 0.5) | 0.7333 | 0.7924 | 0.8334 | 5.0223 | 5.0605 | 5.1926 |
| (0.25, 0, 0.25) | 0.7254 | 0.7820 | 0.8333 | 5.0325 | 5.0496 | 5.1949 |
| (0.25, 0.25, 0) | 0.7444 | 0.7806 | 0.8318 | 5.0194 | 5.0852 | 5.1870 |
| (0.25, 0.25, 0.25) | 0.7438 | 0.7891 | 0.8306 | 5.0101 | 5.0857 | 5.1958 |
| (0.25, 0.25, −0.25) | 0.7435 | 0.7975 | 0.8278 | 5.0088 | 5.1040 | 5.1835 |
| (0.5, 0, 0.5) | 0.7272 | 0.7613 | 0.8043 | 4.9991 | 5.0539 | 5.1886 |
| (0.25, 0, 0) | 0.7353 | 0.7598 | 0.8196 | 5.0122 | 5.0687 | 5.1888 |
| (0.25, 0, −0.25) | 0.7409 | 0.7801 | 0.8154 | 5.0081 | 5.0733 | 5.1867 |
| (0.5, 0, 0) | 0.7367 | 0.7496 | 0.8142 | 5.0245 | 5.0387 | 5.1799 |
| (0.5, 0, 0.25) | 0.7263 | 0.7587 | 0.8101 | 5.0097 | 5.0482 | 5.1843 |

BoltzTraP2 returned 0.8889 eV for the valence band's top and 4.9328 eV for the conduction band's bottom. Their difference is a gap of 4.044 eV, against 4.056 eV in the run that relaxed the cell, which had rVV10 and other settings. A semilocal gap is too narrow, and a hybrid functional widens it by mixing in exact exchange. In separate runs in our DFT code, the dielectric-dependent hybrid of r²SCAN made this state's gap 1.901 eV wider than r²SCAN did, so for transport the two sides were moved that much further apart. That matters only for carriers that heat excites across it, and leaves the masses as they are.

A series can swing between its points, so 40 further k-points beside the edges were calculated and kept out of the fit:

| k | V1 calculated | V1 fitted | C1 calculated | C1 fitted |
| --- | --- | --- | --- | --- |
| (0.007, 0.232, 0.489) | 0.8692 | 0.8698 | 5.0398 | 5.0388 |
| (−0.039, 0.237, −0.472) | 0.8745 | 0.8730 | 5.0302 | 5.0361 |
| (−0.024, 0.298, 0.429) | 0.8585 | 0.8633 | 5.0184 | 5.0247 |
| (−0.102, 0.338, −0.443) | 0.8727 | 0.8695 | 5.0051 | 5.0127 |
| (0.007, 0.232, −0.261) | 0.8808 | 0.8804 | 5.0321 | 5.0323 |
| (−0.039, 0.237, −0.222) | 0.8820 | 0.8825 | 5.0230 | 5.0260 |
| (−0.024, 0.298, −0.321) | 0.8886 | 0.8861 | 5.0332 | 5.0311 |
| (−0.102, 0.338, −0.193) | 0.8878 | 0.8867 | 5.0097 | 5.0102 |
| (0.007, 0.482, −0.011) | 0.8753 | 0.8754 | 5.0157 | 5.0155 |
| (−0.039, 0.487, 0.028) | 0.8740 | 0.8745 | 5.0115 | 5.0132 |
| (−0.024, −0.452, −0.071) | 0.8751 | 0.8748 | 5.0168 | 5.0142 |
| (−0.102, −0.412, 0.057) | 0.8654 | 0.8689 | 5.0155 | 5.0128 |
| (0.007, 0.482, 0.239) | 0.8781 | 0.8782 | 5.0159 | 5.0149 |
| (−0.039, 0.487, 0.278) | 0.8726 | 0.8724 | 5.0052 | 5.0119 |
| (−0.024, −0.452, 0.179) | 0.8800 | 0.8804 | 5.0151 | 5.0161 |
| (−0.102, −0.412, 0.307) | 0.8699 | 0.8657 | 5.0046 | 5.0125 |
| (0.257, −0.268, 0.239) | 0.8648 | 0.8650 | 4.9866 | 4.9854 |
| (0.211, −0.263, 0.278) | 0.8727 | 0.8716 | 4.9943 | 4.9955 |
| (0.226, −0.202, 0.179) | 0.8624 | 0.8626 | 4.9943 | 4.9988 |
| (0.148, −0.162, 0.307) | 0.8727 | 0.8700 | 5.0174 | 5.0248 |
| (0.257, −0.268, −0.261) | 0.8175 | 0.8178 | 4.9539 | 4.9528 |
| (0.211, −0.263, −0.222) | 0.8271 | 0.8263 | 4.9604 | 4.9624 |
| (0.226, −0.202, −0.321) | 0.8170 | 0.8218 | 4.9682 | 4.9723 |
| (0.148, −0.162, −0.193) | 0.8331 | 0.8299 | 4.9814 | 4.9876 |
| (−0.493, 0.232, 0.239) | 0.8036 | 0.8040 | 4.9615 | 4.9625 |
| (0.461, 0.237, 0.278) | 0.8030 | 0.8024 | 4.9655 | 4.9677 |
| (0.476, 0.298, 0.179) | 0.8111 | 0.8112 | 4.9625 | 4.9623 |
| (0.398, 0.338, 0.307) | 0.8105 | 0.8086 | 4.9623 | 4.9645 |
| (−0.493, 0.232, 0.489) | 0.7917 | 0.7915 | 4.9599 | 4.9603 |
| (0.461, 0.237, −0.472) | 0.7938 | 0.7939 | 4.9654 | 4.9666 |
| (0.476, 0.298, 0.429) | 0.7925 | 0.7908 | 4.9513 | 4.9507 |
| (0.398, 0.338, −0.443) | 0.7994 | 0.8006 | 4.9585 | 4.9591 |
| (−0.493, 0.482, 0.239) | 0.8087 | 0.8084 | 4.9492 | 4.9488 |
| (0.461, 0.487, 0.278) | 0.8082 | 0.8088 | 4.9490 | 4.9495 |
| (0.476, −0.452, 0.179) | 0.8216 | 0.8214 | 4.9582 | 4.9581 |
| (0.398, −0.412, 0.307) | 0.8205 | 0.8223 | 4.9551 | 4.9532 |
| (−0.493, 0.482, 0.489) | 0.7915 | 0.7914 | 4.9368 | 4.9367 |
| (0.461, 0.487, −0.472) | 0.7926 | 0.7924 | 4.9378 | 4.9375 |
| (0.476, −0.452, 0.429) | 0.7930 | 0.7949 | 4.9397 | 4.9393 |
| (0.398, −0.412, −0.443) | 0.7959 | 0.7954 | 4.9388 | 4.9340 |

Over all the bands, weighted by how near each level is to its edge, the root mean square miss is 2.8 meV. The series overshoots the calculated edges by 6 meV at most.

### Valleys and band edges

A valley is a minimum of a band's distance from the gap. Minima with a barrier of under 15 meV between them count as one valley, which is placed at a point of symmetry if it holds one, and its depth is that of its lowest point. These lie within 0.3 eV of their edge. Copies are those that symmetry makes, less any that are joined in that way, and more copies or bands hold more carriers at the same energy.

| Carriers | k | Depth (eV) | Copies | Bands |
| --- | --- | --- | --- | --- |
| holes | (0, 0.5, 0) | 0.000 | 1 | 1 |
| holes | (0, 0.5, 0) | 0.052 | 1 | 1 |
| holes | (0, 0.5, 0.5) | 0.130 | 1 | 1 |
| holes | (0.5, 0.5, 0) | 0.186 | 1 | 1 |
| electrons | (0.5, 0.5, 0.5) | 0.000 | 1 | 1 |
| electrons | (0, 0.5, 0.5) | 0.106 | 1 | 1 |
| electrons | (0.5, 0, 0) | 0.106 | 1 | 1 |
| electrons | (0.5, 0, 0) | 0.247 | 1 | 1 |

The highest valence band is 0.09 eV wide among the calculated points, and the lowest conduction band 0.11 eV.

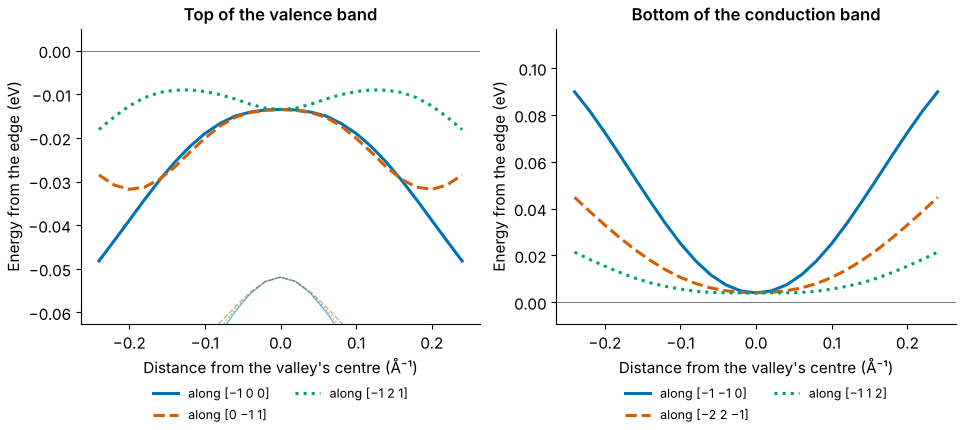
The interpolated bands of Al5Bi2Cl21 (F1) near each edge, in r²SCAN, along the three principal axes of that side's conductivity. Thick lines are the band at the edge, and thin ones any of the next three that come into view. The two panels have their own scales.

The band at the holes' edge, in eV from that edge, through k = (0, 0.5, 0):

| Distance (Å⁻¹) | Along [−1 0 0] | Along [0 −1 1] | Along [−1 2 1] |
| --- | --- | --- | --- |
| −0.24 | −0.0482 | −0.0285 | −0.0181 |
| −0.22 | −0.0436 | −0.0308 | −0.0152 |
| −0.20 | −0.0389 | −0.0318 | −0.0127 |
| −0.18 | −0.0342 | −0.0313 | −0.0108 |
| −0.16 | −0.0297 | −0.0295 | −0.0096 |
| −0.14 | −0.0256 | −0.0267 | −0.0091 |
| −0.12 | −0.0220 | −0.0233 | −0.0090 |
| −0.10 | −0.0190 | −0.0201 | −0.0094 |
| −0.08 | −0.0167 | −0.0173 | −0.0101 |
| −0.06 | −0.0150 | −0.0153 | −0.0111 |
| −0.04 | −0.0141 | −0.0142 | −0.0123 |
| −0.02 | −0.0136 | −0.0137 | −0.0132 |
| 0.00 | −0.0135 | −0.0135 | −0.0135 |
| 0.02 | −0.0136 | −0.0137 | −0.0132 |
| 0.04 | −0.0141 | −0.0142 | −0.0123 |
| 0.06 | −0.0150 | −0.0153 | −0.0111 |
| 0.08 | −0.0167 | −0.0173 | −0.0101 |
| 0.10 | −0.0190 | −0.0201 | −0.0094 |
| 0.12 | −0.0220 | −0.0233 | −0.0090 |
| 0.14 | −0.0256 | −0.0267 | −0.0091 |
| 0.16 | −0.0297 | −0.0295 | −0.0096 |
| 0.18 | −0.0342 | −0.0313 | −0.0108 |
| 0.20 | −0.0389 | −0.0318 | −0.0127 |
| 0.22 | −0.0436 | −0.0308 | −0.0152 |
| 0.24 | −0.0482 | −0.0285 | −0.0181 |

Its rise is its mean move away from the gap at ±0.04 Å⁻¹, and a parabola has m/mₑ = 3.81 eV Å² × k² over that rise. These masses are the fitted series' at this one point, and the next section's average over all the warm carriers. A rise that is smaller than the fit's miss of 2.8 meV gives only a rough one.

| Along | Rise (meV) | Mass (mₑ) |
| --- | --- | --- |
| [−1 0 0] | 0.60 | 10 |
| [0 −1 1] | 0.70 | 8.7 |
| [−1 2 1] | −1.20 | bends towards the gap |

The band at the electrons' edge, in eV from that edge, through k = (0.5, 0.5, 0.5):

| Distance (Å⁻¹) | Along [−1 −1 0] | Along [−2 2 −1] | Along [−1 1 2] |
| --- | --- | --- | --- |
| −0.24 | 0.0899 | 0.0448 | 0.0214 |
| −0.22 | 0.0817 | 0.0388 | 0.0183 |
| −0.20 | 0.0725 | 0.0330 | 0.0154 |
| −0.18 | 0.0628 | 0.0275 | 0.0127 |
| −0.16 | 0.0529 | 0.0224 | 0.0103 |
| −0.14 | 0.0431 | 0.0179 | 0.0083 |
| −0.12 | 0.0337 | 0.0139 | 0.0068 |
| −0.10 | 0.0251 | 0.0106 | 0.0056 |
| −0.08 | 0.0177 | 0.0080 | 0.0047 |
| −0.06 | 0.0117 | 0.0061 | 0.0042 |
| −0.04 | 0.0074 | 0.0049 | 0.0040 |
| −0.02 | 0.0048 | 0.0042 | 0.0040 |
| 0.00 | 0.0040 | 0.0040 | 0.0040 |
| 0.02 | 0.0048 | 0.0042 | 0.0040 |
| 0.04 | 0.0074 | 0.0049 | 0.0040 |
| 0.06 | 0.0117 | 0.0061 | 0.0042 |
| 0.08 | 0.0177 | 0.0080 | 0.0047 |
| 0.10 | 0.0251 | 0.0106 | 0.0056 |
| 0.12 | 0.0337 | 0.0139 | 0.0068 |
| 0.14 | 0.0431 | 0.0179 | 0.0083 |
| 0.16 | 0.0529 | 0.0224 | 0.0103 |
| 0.18 | 0.0628 | 0.0275 | 0.0127 |
| 0.20 | 0.0725 | 0.0330 | 0.0154 |
| 0.22 | 0.0817 | 0.0388 | 0.0183 |
| 0.24 | 0.0899 | 0.0448 | 0.0214 |

Its rises and masses are found in the same way. A rise that is smaller than the fit's miss gives only a rough mass.

| Along | Rise (meV) | Mass (mₑ) |
| --- | --- | --- |
| [−1 −1 0] | 3.40 | 1.8 |
| [−2 2 −1] | 0.90 | 6.8 |
| [−1 1 2] | 0.00 | flat |

### Effective masses

The mass that counts for conduction averages over every valley and band that the carriers occupy. With one time τ between collisions, σ = ne²τ/m, so the calculated σ/τ and n give the tensor 1/m without any knowledge of τ.

For holes at 300 K, BoltzTraP2 returned these densities and conductivities, with σ/τ in 10¹⁶ S/(m s):

| Fermi level into the band (eV) | Holes per cm³ | xx | xy | xz | yy | yz | zz |
| --- | --- | --- | --- | --- | --- | --- | --- |
| −0.260 | 1.37×10¹⁶ | 0.0082 | 0.0004 | 0.0006 | 0.0026 | −0.0011 | 0.0036 |
| −0.240 | 2.97×10¹⁶ | 0.0178 | 0.0010 | 0.0012 | 0.0056 | −0.0024 | 0.0078 |
| −0.220 | 6.43×10¹⁶ | 0.0386 | 0.0021 | 0.0026 | 0.0122 | −0.0052 | 0.0168 |
| −0.200 | 1.39×10¹⁷ | 0.0837 | 0.0045 | 0.0056 | 0.0264 | −0.0112 | 0.0365 |
| −0.180 | 3.02×10¹⁷ | 0.1814 | 0.0097 | 0.0122 | 0.0572 | −0.0244 | 0.0790 |
| −0.160 | 6.55×10¹⁷ | 0.3930 | 0.0210 | 0.0264 | 0.1238 | −0.0527 | 0.1711 |
| −0.140 | 1.42×10¹⁸ | 0.8508 | 0.0454 | 0.0572 | 0.2679 | −0.1141 | 0.3703 |
| −0.120 | 3.07×10¹⁸ | 1.8393 | 0.0980 | 0.1238 | 0.5788 | −0.2465 | 0.8001 |
| −0.100 | 6.63×10¹⁸ | 3.9643 | 0.2111 | 0.2670 | 1.2458 | −0.5303 | 1.7222 |
| −0.080 | 1.43×10¹⁹ | 8.4887 | 0.4514 | 0.5729 | 2.6595 | −1.1305 | 3.6772 |
| −0.060 | 3.04×10¹⁹ | 17.9305 | 0.9505 | 1.2149 | 5.5819 | −2.3660 | 7.7212 |
| −0.040 | 6.38×10¹⁹ | 36.8468 | 1.9425 | 2.5168 | 11.3244 | −4.7701 | 15.6808 |

Between those rows, the 1.0×10¹⁷ holes per cm³ of a net doping of 10¹⁷ have this σ/τ, in the same unit:

```
    0.060048     0.003202     0.004038
    0.003202     0.018920    -0.008063
    0.004038    -0.008063     0.026151
```

Dividing by ne²/mₑ = 0.2818, also in that unit, gives 1/m in 1/mₑ:

```
    0.21309     0.01136     0.01433
    0.01136     0.06714    -0.02861
    0.01433    -0.02861     0.09280
```

Its principal masses are 4.6 along [1 0 0], 9.0 along [0 −1 1] and 21 along [−1 2 1]. The conductivity mass of grains side by side is their harmonic mean, 8.04 mₑ. The Fermi level lies 0.209 eV from the edge, inside the gap, where one parabolic band of free electrons would hold 7.86×10¹⁵ per cm³. The density-of-states mass is therefore (1.00×10¹⁷/7.86×10¹⁵)^(2/3) = 5.45 mₑ.

With four different tenths of the k-points left out of the fit, though never the two at the edges, the conductivity mass is 8.420, 8.056, 7.967 and 8.222. Its largest change, 0.38 mₑ, is taken as the error from the sampling.

For electrons at 300 K, BoltzTraP2 returned these densities and conductivities, with σ/τ in 10¹⁶ S/(m s):

| Fermi level into the band (eV) | Electrons per cm³ | xx | xy | xz | yy | yz | zz |
| --- | --- | --- | --- | --- | --- | --- | --- |
| −0.250 | 1.42×10¹⁶ | 0.0116 | 0.0049 | 0.0012 | 0.0085 | −0.0008 | 0.0033 |
| −0.230 | 3.07×10¹⁶ | 0.0253 | 0.0107 | 0.0027 | 0.0184 | −0.0017 | 0.0071 |
| −0.210 | 6.66×10¹⁶ | 0.0547 | 0.0232 | 0.0058 | 0.0399 | −0.0037 | 0.0154 |
| −0.190 | 1.44×10¹⁷ | 0.1186 | 0.0504 | 0.0126 | 0.0865 | −0.0081 | 0.0334 |
| −0.170 | 3.13×10¹⁷ | 0.2570 | 0.1092 | 0.0273 | 0.1873 | −0.0174 | 0.0723 |
| −0.150 | 6.78×10¹⁷ | 0.5566 | 0.2364 | 0.0591 | 0.4057 | −0.0378 | 0.1566 |
| −0.130 | 1.47×10¹⁸ | 1.2043 | 0.5114 | 0.1279 | 0.8778 | −0.0816 | 0.3386 |
| −0.110 | 3.17×10¹⁸ | 2.5999 | 1.1037 | 0.2760 | 1.8950 | −0.1758 | 0.7303 |
| −0.090 | 6.84×10¹⁸ | 5.5868 | 2.3702 | 0.5924 | 4.0717 | −0.3758 | 1.5654 |
| −0.070 | 1.46×10¹⁹ | 11.8877 | 5.0366 | 1.2579 | 8.6627 | −0.7913 | 3.3138 |
| −0.050 | 3.09×10¹⁹ | 24.7884 | 10.4717 | 2.6117 | 18.0579 | −1.6141 | 6.8376 |
| −0.030 | 6.37×10¹⁹ | 49.6880 | 20.8620 | 5.1943 | 36.1736 | −3.0961 | 13.4313 |

Between those rows, the 1.0×10¹⁷ electrons per cm³ of a net doping of 10¹⁷ have this σ/τ, in the same unit:

```
    0.082151     0.034894     0.008728
    0.034894     0.059882    -0.005577
    0.008728    -0.005577     0.023122
```

Dividing by ne²/mₑ = 0.2818, also in that unit, gives 1/m in 1/mₑ:

```
    0.29153     0.12383     0.03097
    0.12383     0.21250    -0.01979
    0.03097    -0.01979     0.08205
```

Its principal masses are 2.6 along [1 1 0], 7.1 along [−2 2 −1] and 16 along [−1 1 2]. The conductivity mass of grains side by side is their harmonic mean, 5.12 mₑ. The Fermi level lies 0.199 eV from the edge, inside the gap, where one parabolic band of free electrons would hold 1.12×10¹⁶ per cm³. The density-of-states mass is therefore (1.00×10¹⁷/1.12×10¹⁶)^(2/3) = 4.31 mₑ.

With four different tenths of the k-points left out of the fit, though never the two at the edges, the conductivity mass is 5.117, 5.146, 5.282 and 5.090. Its largest change, 0.16 mₑ, is taken as the error from the sampling. BoltzTraP2's four fits and sums, for both carriers, took 23 s on 4 CPUs (Intel Xeon @ 2.80GHz).

Hotter carriers reach further from the edge, where a band is no longer a parabola and other valleys begin:

| Carriers | T (K) | Lightest | Middle | Heaviest | Conductivity mass | Density-of-states mass |
| --- | --- | --- | --- | --- | --- | --- |
| holes | 300 | 4.65 | 9.01 | 21.4 | 8.04 | 5.45 |
| holes | 600 | 9.70 | 21.1 | over 30 | 17.3 | 5.40 |
| holes | 900 | 15.8 | over 30 | over 30 | 28.0 | 5.02 |
| electrons | 300 | 2.61 | 7.07 | 16.1 | 5.12 | 4.31 |
| electrons | 600 | 5.38 | 13.0 | over 30 | 10.2 | 4.08 |
| electrons | 900 | 8.78 | 19.2 | over 30 | 16.1 | 3.78 |

### Polarons

A carrier in a polar crystal polarises the ions round it, and drags that cloud along. The coupling comes from the gap between the electronic permittivity ε∞ and the static one ε₀, which were calculated with the infrared response:

```
    3.264     0.205     0.133
    0.205     3.157    -0.175
    0.133    -0.175     3.338
```

```
    7.263     1.939     1.199
    1.939     6.364    -1.524
    1.199    -1.524     7.796
```

For long waves along x, y and z the longitudinal modes are the zeros of ε(ω), and each contributes a part of 1/ε∞ − 1/ε₀, here divided by three for the mean over the directions. The strongest are:

| Wave along | Energy (meV) | Frequency (THz) | Part of 1/ε∞ − 1/ε₀ |
| --- | --- | --- | --- |
| y | 55.3 | 13.38 | 0.0125 |
| x | 54.8 | 13.26 | 0.0112 |
| z | 50.1 | 12.11 | 0.0105 |
| z | 54.4 | 13.15 | 0.0094 |
| z | 47.2 | 11.41 | 0.0069 |
| x | 47.0 | 11.36 | 0.0069 |
| y | 44.7 | 10.82 | 0.0043 |
| x | 50.2 | 12.13 | 0.0040 |
| y | 49.9 | 12.08 | 0.0038 |
| z | 32.6 | 7.87 | 0.0037 |
| x | 43.6 | 10.54 | 0.0027 |
| x | 45.4 | 10.97 | 0.0026 |
| y | 30.8 | 7.45 | 0.0026 |
| z | 50.6 | 12.22 | 0.0019 |
| y | 46.5 | 11.25 | 0.0017 |
| z | 23.1 | 5.59 | 0.0015 |
| x | 22.7 | 5.50 | 0.0013 |
| x | 26.5 | 6.41 | 0.0012 |
| y | 19.4 | 4.69 | 0.0011 |
| x | 10.5 | 2.53 | 0.0011 |
| y | 22.3 | 5.38 | 0.0010 |
| y | 22.4 | 5.42 | 0.0010 |
| y | 41.6 | 10.05 | 0.0010 |
| y | 43.7 | 10.56 | 0.0010 |
| y | 23.2 | 5.60 | 0.0010 |
| x | 22.6 | 5.48 | 0.0009 |
| z | 31.1 | 7.51 | 0.0009 |
| x | 31.0 | 7.49 | 0.0008 |
| y | 31.9 | 7.72 | 0.0008 |
| z | 46.2 | 11.17 | 0.0008 |

All of them add up to 0.1665. They are replaced by the one phonon that a slow carrier would absorb as often, which is 32.0 meV at 300 K.

For holes, with their conductivity mass at 300 K, Fröhlich's coupling is α = (1/ε∞ − 1/ε₀) √(m Ry/ħω) = 0.1665 × √(8.04 × 13.606/0.0320) = 9.73. Feynman's model ties the carrier by a spring to a second particle that stands for the cloud, and chooses its two frequencies v and w, in units of ω, to make the energy least. At 0 K they are 11.75 and 1.23, which binds the polaron by 414 meV. At 300 K the free energy is least for 16.31 and 2.49. The length √(ħ/mω) is 5.4 Å, so the radius is 5.4 × √(3v/(2(v² − w²))) = 1.7 Å. That is under 5 Å, no more than a few bonds, so the continuum fails: its binding isn't to be believed, and its mass and mobility aren't given. Such a carrier is likely to trap itself on one site and move by hopping.

For electrons, with their conductivity mass at 300 K, Fröhlich's coupling is α = (1/ε∞ − 1/ε₀) √(m Ry/ħω) = 0.1665 × √(5.12 × 13.606/0.0320) = 7.77. Feynman's model ties the carrier by a spring to a second particle that stands for the cloud, and chooses its two frequencies v and w, in units of ω, to make the energy least. At 0 K they are 7.12 and 1.44, which binds the polaron by 298 meV. At 300 K the free energy is least for 12.10 and 3.08. The length √(ħ/mω) is 6.8 Å, so the radius is 6.8 × √(3v/(2(v² − w²))) = 2.5 Å. That is under 5 Å, no more than a few bonds, so the continuum fails: its binding isn't to be believed, and its mass and mobility aren't given. Such a carrier is likely to trap itself on one site and move by hopping.

| Carriers | T (K) | Phonon (meV) | α | v | w | Radius (Å) |
| --- | --- | --- | --- | --- | --- | --- |
| holes | 300 | 32.0 | 9.73 | 16.31 | 2.49 | 1.7 |
| holes | 600 | 32.6 | 9.65 | 20.74 | 6.07 | 1.5 |
| holes | 900 | 32.6 | 9.65 | 26.13 | 10.35 | 1.4 |
| electrons | 300 | 32.0 | 7.77 | 12.10 | 3.08 | 2.5 |
| electrons | 600 | 32.6 | 7.70 | 17.20 | 7.11 | 2.2 |
| electrons | 900 | 32.6 | 7.70 | 22.83 | 11.60 | 2.0 |

The model takes one round, parabolic band, with its mass at 300 K in every row, and one phonon, and leaves out the short-range pull of the lattice, which can trap a carrier even where the radius is large.

### The undoped crystal, and its dopants

A band holds carriers as N = 2(m kT/2πħ²)^(3/2) levels at its edge would, with m the density-of-states mass above. Heat then excites nᵢ = √(N_c N_v) exp(−E_g/2kT) of each kind. The gap is 4.044 + 1.901 = 5.945 eV, with the correction from the dielectric-dependent hybrid of r²SCAN, and is kept at its value for atoms at rest. Hybrids differ in how much exact exchange they mix in, and so in the gap. In the calculation of this polymorph's optics, HSE06 widens it by 4.680 − 4.065 = 0.615 eV. That would multiply nᵢ at 300 K by exp((1.901 − 0.615) eV/2kT), which is about 6.3×10¹⁰, and shows how uncertain nᵢ is.

| T (K) | N_c (per cm³) | N_v (per cm³) | E_g/2kT | nᵢ (per cm³) | Fermi level above the valence top (eV) |
| --- | --- | --- | --- | --- | --- |
| 300 | 2.25×10²⁰ | 3.19×10²⁰ | 114.98 | 3.11×10⁻³⁰ | 2.977 |
| 600 | 5.86×10²⁰ | 8.90×10²⁰ | 57.49 | 7.78×10⁻⁵ | 2.983 |
| 900 | 9.59×10²⁰ | 1.47×10²¹ | 38.33 | 26900 | 2.989 |

A singly charged acceptor that kept the band's shape would hold one of its holes as a hydrogen atom does. With the mean static permittivity of 7.141, it is bound by 13.606 eV × 8.04/7.141² = 2150 meV, at a radius of 0.529 Å × 7.141/8.04 = 0.47 Å. That is under 5 Å, too small for this picture, so the real level depends on the dopant and is likely to be deep.

A singly charged donor that kept the band's shape would hold one of its electrons as a hydrogen atom does. With the mean static permittivity of 7.141, it is bound by 13.606 eV × 5.12/7.141² = 1370 meV, at a radius of 0.529 Å × 7.141/5.12 = 0.74 Å. That is under 5 Å, too small for this picture, so the real level depends on the dopant and is likely to be deep.

### Limits

A mass's error bar is its largest change when a tenth of the k-points is left out of the fit. That covers the sampling alone, and not the functional or the model. Spin–orbit coupling is left out of F1-1, though heavy elements make up much of a band edge in the run that relaxed the cell, so that side's mass is uncertain. No Boltzmann mobility is given for holes. The holes' conductivity mass is over 3 electron masses, so they would go only about an atomic spacing between collisions, and band transport doesn't describe them. No Boltzmann mobility is given for electrons. The electrons' conductivity mass is over 3 electron masses, so they would go only about an atomic spacing between collisions, and band transport doesn't describe them. Whether the crystal can be doped is a question for its defects.
